# Carrier masses and polarons: KRbV3AgO9, polymorph F1

The bands are VASP's, in r²SCAN, with a Hubbard U where the polymorph has one.

The nominal charges in KRbV3AgO9 are K +1, Rb +1, V +5, Ag +1 and O -2.

## Carrier masses and polarons of KRbV3AgO9 (F1)

The values are those of one ordering, F1-1, which stands for 81% of the polymorph at 300 K. The other orderings are left out, and so is the scattering by disorder.

### The bands

The cell, in Å, is the one relaxed in r²SCAN+rVV10, with 60 atoms. Tensors below are in its Cartesian frame, directions in square brackets are the nearest short multiples of its vectors, within 8°, and k-points are fractions of its reciprocal vectors.

```
    8.5623    -5.1720    -0.0002
    8.5623     5.1720    -0.0002
   -3.5101     0.0000    10.5909
```

The density was found in r²SCAN without spin–orbit coupling, in VASP, with plane waves to 500 eV on a 3×3×3 mesh. rVV10, which serves the forces, is left out.

VASP printed these iterations, with the energy, its change and the residuals:

```
       N       E                     dE             d eps       ncg     rms          rms(c)
DAV:   1    -0.726029498261E+03   -0.72603E+03   -0.12105E+01 11305   0.271E+01    0.143E+01
DAV:   2    -0.726089734222E+03   -0.60236E-01   -0.69204E+00 11880   0.304E+01    0.138E+01
DAV:   3    -0.724709132837E+03    0.13806E+01   -0.22822E+00 12030   0.219E+01    0.104E+01
DAV:   4    -0.724728252199E+03   -0.19119E-01   -0.49746E-01 12230   0.360E+00    0.112E+00
DAV:   5    -0.724717195628E+03    0.11057E-01   -0.67172E-02 12260   0.230E+00    0.106E+00
DAV:   6    -0.724715940415E+03    0.12552E-02   -0.23771E-02 11590   0.169E+00    0.323E-01
DAV:   7    -0.724715844360E+03    0.96055E-04   -0.73493E-03 12280   0.640E-01    0.427E-01
DAV:   8    -0.724716001264E+03   -0.15690E-03   -0.21739E-03 11600   0.298E-01    0.110E-01
DAV:   9    -0.724715965819E+03    0.35444E-04   -0.48900E-04  6850   0.192E-01    0.467E-02
DAV:  10    -0.724715954522E+03    0.11297E-04   -0.16950E-04  5070   0.152E-01    0.231E-02
DAV:  11    -0.724715951430E+03    0.30915E-05   -0.94135E-05  4800   0.110E-01
   1 F= -.72471595E+03 E0= -.72471595E+03  d E =-.456639E-69
```

Transport needs the bands' slopes within a few kT of each edge, which a uniform mesh smooths over where a valley is narrow. So the levels were found on a 6×6×4 mesh. No band bends sharply enough near an edge to need a finer spacing there. The mesh has 47 distinct k-points. 14 valence and 24 conduction bands come within 1.2 eV of the edges, and BoltzTraP2 fitted each by a Fourier series that reaches 97 Å in real space. The density, the levels and the fit took 8987 s on 60 CPUs (Intel Xeon).

These are the levels in eV that VASP returned at those k-points, beginning with the nearest to either edge. V1 is the highest valence level and C1 the lowest conduction level.

| k | V3 | V2 | V1 | C1 | C2 | C3 |
| --- | --- | --- | --- | --- | --- | --- |
| (0, 0, 0) | 2.0573 | 2.0922 | 2.1276 | 4.2919 | 4.3806 | 4.4325 |
| (0.333, 0.5, 0.25) | 2.0716 | 2.1012 | 2.1357 | 4.3549 | 4.3811 | 4.4490 |
| (0.333, 0.333, 0.25) | 2.0782 | 2.0898 | 2.1340 | 4.3512 | 4.3898 | 4.4434 |
| (0.333, −0.333, 0.25) | 2.0487 | 2.1148 | 2.1334 | 4.3625 | 4.3698 | 4.4497 |
| (0.167, 0.5, 0.25) | 2.0524 | 2.1094 | 2.1328 | 4.3697 | 4.3780 | 4.4461 |
| (0.167, 0.333, 0.25) | 2.0702 | 2.0932 | 2.1323 | 4.3547 | 4.3956 | 4.4390 |
| (0.5, 0.5, 0.25) | 2.0842 | 2.0958 | 2.1322 | 4.3417 | 4.3751 | 4.4480 |
| (0.333, 0.5, −0.25) | 2.0704 | 2.1064 | 2.1319 | 4.3363 | 4.3681 | 4.4471 |
| (0, 0.5, 0.5) | 2.0519 | 2.1152 | 2.1308 | 4.3686 | 4.3832 | 4.4440 |
| (0.167, 0.5, 0.5) | 2.0551 | 2.1190 | 2.1307 | 4.3596 | 4.3686 | 4.4477 |
| (0.167, 0.167, 0.25) | 2.0751 | 2.0801 | 2.1302 | 4.3422 | 4.4026 | 4.4417 |
| (0.333, 0.5, 0) | 2.0679 | 2.0970 | 2.1296 | 4.3554 | 4.3931 | 4.4388 |
| (0.333, −0.333, 0) | 2.0427 | 2.1092 | 2.1291 | 4.3685 | 4.3717 | 4.4442 |
| (0.333, −0.333, 0.5) | 2.0466 | 2.1285 | 2.1285 | 4.3633 | 4.3633 | 4.4509 |
| (0.167, 0.5, −0.25) | 2.0447 | 2.1161 | 2.1283 | 4.3433 | 4.3654 | 4.4500 |
| (0.167, 0.167, 0) | 2.0645 | 2.0913 | 2.1275 | 4.3058 | 4.3863 | 4.4562 |
| (0.167, −0.333, 0.5) | 2.0467 | 2.1199 | 2.1275 | 4.3720 | 4.3790 | 4.4505 |
| (0, 0.5, 0.25) | 2.0395 | 2.1145 | 2.1274 | 4.3604 | 4.3708 | 4.4506 |
| (0.333, 0.333, 0) | 2.0772 | 2.0891 | 2.1273 | 4.3381 | 4.3998 | 4.4411 |
| (0.333, 0.5, 0.5) | 2.0662 | 2.1216 | 2.1272 | 4.3449 | 4.3494 | 4.4486 |
| (0.5, 0.5, 0) | 2.0831 | 2.0878 | 2.1270 | 4.3564 | 4.4068 | 4.4335 |
| (0.167, 0.333, 0) | 2.0623 | 2.0971 | 2.1265 | 4.3257 | 4.3882 | 4.4523 |
| (0.167, 0.5, 0) | 2.0431 | 2.1085 | 2.1265 | 4.3518 | 4.3728 | 4.4496 |
| (0, 0.333, 0.25) | 2.0522 | 2.1063 | 2.1263 | 4.3527 | 4.3919 | 4.4522 |
| (0, 0.167, 0) | 2.0558 | 2.0975 | 2.1237 | 4.3019 | 4.3842 | 4.4417 |
| (0.167, −0.333, 0.25) | 2.0370 | 2.1165 | 2.1259 | 4.3522 | 4.3860 | 4.4463 |
| (0.167, −0.333, −0.25) | 2.0359 | 2.1171 | 2.1254 | 4.3543 | 4.3789 | 4.4505 |
| (0.333, 0.333, −0.25) | 2.0892 | 2.0932 | 2.1254 | 4.3172 | 4.3603 | 4.4530 |
| (0, 0.333, 0.5) | 2.0584 | 2.1109 | 2.1246 | 4.3638 | 4.3769 | 4.4593 |
| (0, 0.167, 0.25) | 2.0629 | 2.0935 | 2.1245 | 4.3325 | 4.3995 | 4.4618 |
| (0, 0, 0.25) | 2.0650 | 2.0890 | 2.1235 | 4.3161 | 4.3821 | 4.4637 |
| (0.167, 0.167, −0.25) | 2.0750 | 2.0968 | 2.1197 | 4.3047 | 4.3575 | 4.4663 |
| (0.167, 0.333, −0.25) | 2.0665 | 2.1065 | 2.1231 | 4.3154 | 4.3604 | 4.4624 |
| (0.167, 0.333, 0.5) | 2.0734 | 2.1080 | 2.1223 | 4.3471 | 4.3548 | 4.4748 |
| (0, 0.5, 0) | 2.0308 | 2.1130 | 2.1218 | 4.3514 | 4.3616 | 4.4574 |
| (0.167, −0.333, 0) | 2.0283 | 2.1141 | 2.1211 | 4.3429 | 4.3789 | 4.4473 |
| (0.5, 0.5, 0.5) | 2.0725 | 2.1211 | 2.1211 | 4.3405 | 4.3405 | 4.4549 |
| (0, 0.333, 0) | 2.0435 | 2.1081 | 2.1208 | 4.3266 | 4.3798 | 4.4550 |
| (0, 0.333, −0.25) | 2.0436 | 2.1146 | 2.1203 | 4.3304 | 4.3754 | 4.4562 |
| (0.333, 0.333, 0.5) | 2.0794 | 2.1123 | 2.1196 | 4.3379 | 4.3435 | 4.4635 |
| (0, 0.167, −0.25) | 2.0603 | 2.1016 | 2.1188 | 4.3135 | 4.3730 | 4.4590 |
| (0.167, −0.167, 0.25) | 2.0472 | 2.1109 | 2.1186 | 4.3343 | 4.3944 | 4.4509 |
| (0.167, −0.167, 0) | 2.0434 | 2.1089 | 2.1171 | 4.3165 | 4.3888 | 4.4389 |
| (0.167, −0.167, 0.5) | 2.0510 | 2.1148 | 2.1148 | 4.3747 | 4.3747 | 4.4801 |
| (0, 0.167, 0.5) | 2.0722 | 2.1011 | 2.1105 | 4.3617 | 4.3692 | 4.4584 |
| (0.167, 0.167, 0.5) | 2.0853 | 2.0966 | 2.1102 | 4.3491 | 4.3544 | 4.4653 |
| (0, 0, 0.5) | 2.0758 | 2.0983 | 2.0983 | 4.3660 | 4.3660 | 4.4649 |

BoltzTraP2 returned 2.1359 eV for the valence band's top and 4.2919 eV for the conduction band's bottom. Their difference is a gap of 2.156 eV, against 2.154 eV in the run that relaxed the cell, which had rVV10 and other settings. A semilocal gap is too narrow, and a hybrid functional widens it by mixing in exact exchange. In separate runs in our DFT code, the dielectric-dependent hybrid of r²SCAN made this state's gap 2.267 eV wider than r²SCAN did, so for transport the two sides were moved that much further apart. That matters only for carriers that heat excites across it, and leaves the masses as they are.

A series can swing between its points, so 40 further k-points beside the edges were calculated and kept out of the fit:

| k | V1 calculated | V1 fitted | C1 calculated | C1 fitted |
| --- | --- | --- | --- | --- |
| (0.007, 0.012, −0.007) | 2.1276 | 2.1276 | 4.2920 | 4.2919 |
| (−0.019, 0.009, 0.039) | 2.1274 | 2.1275 | 4.2927 | 4.2924 |
| (0.047, −0.032, 0.024) | 2.1265 | 2.1266 | 4.2938 | 4.2940 |
| (−0.038, −0.059, 0.102) | 2.1264 | 2.1263 | 4.2943 | 4.2934 |
| (0.007, 0.178, −0.007) | 2.1235 | 2.1235 | 4.3027 | 4.3026 |
| (−0.019, 0.175, 0.039) | 2.1230 | 2.1232 | 4.3058 | 4.3054 |
| (0.047, 0.135, 0.024) | 2.1267 | 2.1270 | 4.2996 | 4.2992 |
| (−0.038, 0.108, 0.102) | 2.1246 | 2.1253 | 4.3037 | 4.3028 |
| (0.007, 0.178, −0.257) | 2.1183 | 2.1185 | 4.3143 | 4.3145 |
| (−0.019, 0.175, −0.211) | 2.1196 | 2.1194 | 4.3110 | 4.3101 |
| (0.047, 0.135, −0.226) | 2.1211 | 2.1209 | 4.3055 | 4.3048 |
| (−0.038, 0.108, −0.148) | 2.1230 | 2.1230 | 4.3030 | 4.3019 |
| (0.174, 0.178, −0.007) | 2.1273 | 2.1272 | 4.3066 | 4.3067 |
| (0.148, 0.175, 0.039) | 2.1283 | 2.1288 | 4.3094 | 4.3092 |
| (0.214, 0.135, 0.024) | 2.1274 | 2.1278 | 4.3109 | 4.3107 |
| (0.129, 0.108, 0.102) | 2.1291 | 2.1306 | 4.3102 | 4.3093 |
| (0.174, 0.178, −0.257) | 2.1194 | 2.1195 | 4.3054 | 4.3057 |
| (0.148, 0.175, −0.211) | 2.1217 | 2.1213 | 4.3016 | 4.3010 |
| (0.214, 0.135, −0.226) | 2.1209 | 2.1207 | 4.3044 | 4.3040 |
| (0.129, 0.108, −0.148) | 2.1244 | 2.1237 | 4.2969 | 4.2958 |
| (0.174, 0.345, 0.243) | 2.1326 | 2.1327 | 4.3551 | 4.3552 |
| (0.148, 0.342, 0.289) | 2.1318 | 2.1313 | 4.3580 | 4.3585 |
| (0.214, 0.301, 0.274) | 2.1327 | 2.1319 | 4.3527 | 4.3531 |
| (0.129, 0.274, 0.352) | 2.1280 | 2.1256 | 4.3570 | 4.3572 |
| (0.174, −0.488, 0.243) | 2.1328 | 2.1327 | 4.3703 | 4.3697 |
| (0.148, −0.491, 0.289) | 2.1327 | 2.1326 | 4.3724 | 4.3701 |
| (0.214, 0.468, 0.274) | 2.1348 | 2.1346 | 4.3637 | 4.3655 |
| (0.129, 0.441, 0.352) | 2.1325 | 2.1322 | 4.3693 | 4.3682 |
| (0.341, 0.345, 0.243) | 2.1340 | 2.1342 | 4.3513 | 4.3511 |
| (0.315, 0.342, 0.289) | 2.1338 | 2.1327 | 4.3500 | 4.3510 |
| (0.381, 0.301, 0.274) | 2.1344 | 2.1338 | 4.3516 | 4.3522 |
| (0.295, 0.274, 0.352) | 2.1307 | 2.1276 | 4.3491 | 4.3513 |
| (0.341, −0.488, 0.243) | 2.1357 | 2.1357 | 4.3550 | 4.3551 |
| (0.315, −0.491, 0.289) | 2.1361 | 2.1355 | 4.3555 | 4.3562 |
| (0.381, 0.468, 0.274) | 2.1347 | 2.1340 | 4.3485 | 4.3483 |
| (0.295, 0.441, 0.352) | 2.1343 | 2.1323 | 4.3511 | 4.3519 |
| (0.341, −0.322, 0.243) | 2.1330 | 2.1330 | 4.3620 | 4.3618 |
| (0.315, −0.325, 0.289) | 2.1329 | 2.1324 | 4.3634 | 4.3632 |
| (0.381, −0.365, 0.274) | 2.1350 | 2.1346 | 4.3534 | 4.3554 |
| (0.295, −0.392, 0.352) | 2.1348 | 2.1334 | 4.3626 | 4.3631 |

Over all the bands, weighted by how near each level is to its edge, the root mean square miss is 1.5 meV. The series doesn't overshoot the calculated edges.

### Valleys and band edges

A valley is a minimum of a band's distance from the gap. Minima with a barrier of under 15 meV between them count as one valley, which is placed at a point of symmetry if it holds one, and its depth is that of its lowest point. These lie within 0.3 eV of their edge. Copies are those that symmetry makes, less any that are joined in that way, and more copies or bands hold more carriers at the same energy.

| Carriers | k | Depth (eV) | Copies | Bands |
| --- | --- | --- | --- | --- |
| holes | (0, 0.5, 0.5) | 0.000 | 1 | 1 |
| holes | (0.5, 0.5, 0.5) | 0.007 | 1 | 1 |
| holes | (0.5, 0.5, 0) | 0.047 | 1 | 1 |
| holes | (0, 0, 0.5) | 0.060 | 1 | 1 |
| electrons | (0, 0, 0) | 0.000 | 1 | 1 |
| electrons | (0.5, 0.5, 0.5) | 0.049 | 1 | 1 |
| electrons | (0, 0, 0) | 0.141 | 1 | 1 |
| electrons | (0.5, 0.5, 0) | 0.153 | 1 | 1 |
| electrons | (0.125, −0.125, 0.5) | 0.207 | 2 | 1 |

The highest valence band is 0.04 eV wide among the calculated points, and the lowest conduction band 0.08 eV.

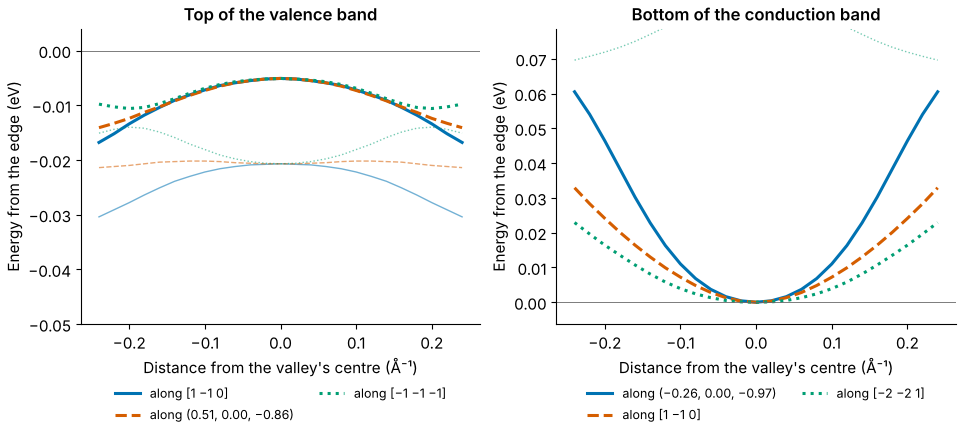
The interpolated bands of KRbV3AgO9 (F1) near each edge, in r²SCAN, along the three principal axes of that side's conductivity. Thick lines are the band at the edge, and thin ones any of the next three that come into view. The two panels have their own scales.

The band at the holes' edge, in eV from that edge, through k = (0, 0.5, 0.5):

| Distance (Å⁻¹) | Along [1 −1 0] | Along (0.51, 0.00, −0.86) | Along [−1 −1 −1] |
| --- | --- | --- | --- |
| −0.24 | −0.0168 | −0.0141 | −0.0098 |
| −0.22 | −0.0152 | −0.0133 | −0.0103 |
| −0.20 | −0.0134 | −0.0124 | −0.0106 |
| −0.18 | −0.0118 | −0.0113 | −0.0104 |
| −0.16 | −0.0104 | −0.0103 | −0.0097 |
| −0.14 | −0.0091 | −0.0092 | −0.0088 |
| −0.12 | −0.0081 | −0.0082 | −0.0078 |
| −0.10 | −0.0072 | −0.0073 | −0.0069 |
| −0.08 | −0.0064 | −0.0065 | −0.0062 |
| −0.06 | −0.0059 | −0.0059 | −0.0057 |
| −0.04 | −0.0055 | −0.0055 | −0.0054 |
| −0.02 | −0.0052 | −0.0052 | −0.0052 |
| 0.00 | −0.0051 | −0.0051 | −0.0051 |
| 0.02 | −0.0052 | −0.0052 | −0.0052 |
| 0.04 | −0.0055 | −0.0055 | −0.0054 |
| 0.06 | −0.0059 | −0.0059 | −0.0057 |
| 0.08 | −0.0064 | −0.0065 | −0.0062 |
| 0.10 | −0.0072 | −0.0073 | −0.0069 |
| 0.12 | −0.0081 | −0.0082 | −0.0078 |
| 0.14 | −0.0091 | −0.0092 | −0.0088 |
| 0.16 | −0.0104 | −0.0103 | −0.0097 |
| 0.18 | −0.0118 | −0.0113 | −0.0104 |
| 0.20 | −0.0134 | −0.0124 | −0.0106 |
| 0.22 | −0.0152 | −0.0133 | −0.0103 |
| 0.24 | −0.0168 | −0.0141 | −0.0098 |

Its rise is its mean move away from the gap at ±0.04 Å⁻¹, and a parabola has m/mₑ = 3.81 eV Å² × k² over that rise. These masses are the fitted series' at this one point, and the next section's average over all the warm carriers. A rise that is smaller than the fit's miss of 1.5 meV gives only a rough one.

| Along | Rise (meV) | Mass (mₑ) |
| --- | --- | --- |
| [1 −1 0] | 0.40 | 15 |
| (0.51, 0.00, −0.86) | 0.40 | 15 |
| [−1 −1 −1] | 0.30 | 20 |

The band at the electrons' edge, in eV from that edge, through k = (0, 0, 0):

| Distance (Å⁻¹) | Along (−0.26, 0.00, −0.97) | Along [1 −1 0] | Along [−2 −2 1] |
| --- | --- | --- | --- |
| −0.24 | 0.0605 | 0.0329 | 0.0229 |
| −0.22 | 0.0540 | 0.0283 | 0.0196 |
| −0.20 | 0.0464 | 0.0241 | 0.0164 |
| −0.18 | 0.0383 | 0.0201 | 0.0135 |
| −0.16 | 0.0302 | 0.0164 | 0.0107 |
| −0.14 | 0.0228 | 0.0130 | 0.0081 |
| −0.12 | 0.0163 | 0.0099 | 0.0058 |
| −0.10 | 0.0110 | 0.0072 | 0.0039 |
| −0.08 | 0.0068 | 0.0048 | 0.0024 |
| −0.06 | 0.0037 | 0.0028 | 0.0013 |
| −0.04 | 0.0016 | 0.0013 | 0.0005 |
| −0.02 | 0.0004 | 0.0003 | 0.0001 |
| 0.00 | 0.0000 | 0.0000 | 0.0000 |
| 0.02 | 0.0004 | 0.0003 | 0.0001 |
| 0.04 | 0.0016 | 0.0013 | 0.0005 |
| 0.06 | 0.0037 | 0.0028 | 0.0013 |
| 0.08 | 0.0068 | 0.0048 | 0.0024 |
| 0.10 | 0.0110 | 0.0072 | 0.0039 |
| 0.12 | 0.0163 | 0.0099 | 0.0058 |
| 0.14 | 0.0228 | 0.0130 | 0.0081 |
| 0.16 | 0.0302 | 0.0164 | 0.0107 |
| 0.18 | 0.0383 | 0.0201 | 0.0135 |
| 0.20 | 0.0464 | 0.0241 | 0.0164 |
| 0.22 | 0.0540 | 0.0283 | 0.0196 |
| 0.24 | 0.0605 | 0.0329 | 0.0229 |

Its rises and masses are found in the same way. A rise that is smaller than the fit's miss gives only a rough mass.

| Along | Rise (meV) | Mass (mₑ) |
| --- | --- | --- |
| (−0.26, 0.00, −0.97) | 1.60 | 3.8 |
| [1 −1 0] | 1.30 | 4.7 |
| [−2 −2 1] | 0.50 | 12 |

### Effective masses

The mass that counts for conduction averages over every valley and band that the carriers occupy. With one time τ between collisions, σ = ne²τ/m, so the calculated σ/τ and n give the tensor 1/m without any knowledge of τ.

For holes at 300 K, BoltzTraP2 returned these densities and conductivities, with σ/τ in 10¹⁶ S/(m s):

| Fermi level into the band (eV) | Holes per cm³ | xx | xy | xz | yy | yz | zz |
| --- | --- | --- | --- | --- | --- | --- | --- |
| −0.310 | 1.46×10¹⁶ | 0.0005 | 0.0000 | −0.0002 | 0.0009 | 0.0000 | 0.0006 |
| −0.290 | 3.16×10¹⁶ | 0.0010 | 0.0000 | −0.0004 | 0.0019 | 0.0000 | 0.0014 |
| −0.270 | 6.85×10¹⁶ | 0.0021 | 0.0000 | −0.0008 | 0.0042 | 0.0000 | 0.0030 |
| −0.250 | 1.48×10¹⁷ | 0.0046 | 0.0000 | −0.0018 | 0.0092 | 0.0000 | 0.0066 |
| −0.230 | 3.22×10¹⁷ | 0.0100 | 0.0000 | −0.0039 | 0.0198 | 0.0000 | 0.0143 |
| −0.210 | 6.98×10¹⁷ | 0.0218 | 0.0000 | −0.0084 | 0.0430 | 0.0000 | 0.0310 |
| −0.190 | 1.51×10¹⁸ | 0.0471 | 0.0000 | −0.0182 | 0.0932 | 0.0000 | 0.0672 |
| −0.170 | 3.28×10¹⁸ | 0.1021 | 0.0000 | −0.0395 | 0.2020 | 0.0000 | 0.1456 |
| −0.150 | 7.09×10¹⁸ | 0.2209 | 0.0000 | −0.0855 | 0.4373 | 0.0000 | 0.3152 |
| −0.130 | 1.53×10¹⁹ | 0.4771 | 0.0000 | −0.1847 | 0.9457 | 0.0000 | 0.6811 |
| −0.110 | 3.31×10¹⁹ | 1.0261 | 0.0000 | −0.3973 | 2.0396 | 0.0000 | 1.4664 |
| −0.090 | 7.12×10¹⁹ | 2.1870 | 0.0000 | −0.8473 | 4.3730 | 0.0000 | 3.1324 |

Between those rows, the 1.0×10¹⁷ holes per cm³ of a net doping of 10¹⁷ have this σ/τ, in the same unit:

```
    0.003119     0.000000    -0.001207
    0.000000     0.006167     0.000000
   -0.001207     0.000000     0.004448
```

Dividing by ne²/mₑ = 0.2818, also in that unit, gives 1/m in 1/mₑ:

```
    0.01107     0.00000    -0.00428
    0.00000     0.02189     0.00000
   -0.00428     0.00000     0.01578
```

Its principal masses are over 30 along [−1 1 0], over 30 along (−0.51, 0.00, 0.86) and over 30 along [1 1 1]. The conductivity mass of grains side by side is their harmonic mean, 61.6 mₑ, which says only that the band is flat and its carriers are localised. The Fermi level lies 0.260 eV from the edge, inside the gap, where one parabolic band of free electrons would hold 1.07×10¹⁵ per cm³. The density-of-states mass is therefore (1.00×10¹⁷/1.07×10¹⁵)^(2/3) = 20.6 mₑ.

With four different tenths of the k-points left out of the fit, though never the two at the edges, the conductivity mass is 62.83, 61.22, 63.35 and 61.83. Its largest change, 1.8 mₑ, is taken as the error from the sampling.

For electrons at 300 K, BoltzTraP2 returned these densities and conductivities, with σ/τ in 10¹⁶ S/(m s):

| Fermi level into the band (eV) | Electrons per cm³ | xx | xy | xz | yy | yz | zz |
| --- | --- | --- | --- | --- | --- | --- | --- |
| −0.270 | 1.41×10¹⁶ | 0.0022 | 0.0000 | 0.0009 | 0.0029 | 0.0000 | 0.0052 |
| −0.250 | 3.07×10¹⁶ | 0.0047 | 0.0000 | 0.0019 | 0.0064 | 0.0000 | 0.0112 |
| −0.230 | 6.65×10¹⁶ | 0.0102 | 0.0000 | 0.0041 | 0.0139 | 0.0000 | 0.0244 |
| −0.210 | 1.44×10¹⁷ | 0.0221 | 0.0000 | 0.0088 | 0.0300 | 0.0000 | 0.0528 |
| −0.190 | 3.12×10¹⁷ | 0.0479 | 0.0000 | 0.0191 | 0.0651 | 0.0000 | 0.1145 |
| −0.170 | 6.77×10¹⁷ | 0.1037 | 0.0000 | 0.0414 | 0.1411 | 0.0000 | 0.2481 |
| −0.150 | 1.47×10¹⁸ | 0.2247 | 0.0000 | 0.0897 | 0.3056 | 0.0000 | 0.5374 |
| −0.130 | 3.18×10¹⁸ | 0.4860 | 0.0000 | 0.1940 | 0.6612 | 0.0000 | 1.1628 |
| −0.110 | 6.87×10¹⁸ | 1.0492 | 0.0000 | 0.4185 | 1.4280 | 0.0000 | 2.5108 |
| −0.090 | 1.48×10¹⁹ | 2.2540 | 0.0000 | 0.8975 | 3.0706 | 0.0000 | 5.3973 |
| −0.070 | 3.18×10¹⁹ | 4.7937 | 0.0000 | 1.9017 | 6.5434 | 0.0000 | 11.4937 |
| −0.050 | 6.76×10¹⁹ | 9.9851 | 0.0000 | 3.9306 | 13.6868 | 0.0000 | 24.0054 |

Between those rows, the 1.0×10¹⁷ electrons per cm³ of a net doping of 10¹⁷ have this σ/τ, in the same unit:

```
    0.015327     0.000000     0.006121
    0.000000     0.020848     0.000000
    0.006121     0.000000     0.036666
```

Dividing by ne²/mₑ = 0.2818, also in that unit, gives 1/m in 1/mₑ:

```
    0.05439     0.00000     0.02172
    0.00000     0.07398     0.00000
    0.02172     0.00000     0.13012
```

Its principal masses are 7.4 along (0.26, 0.00, 0.97), 14 along [−1 1 0] and 21 along [2 2 −1]. The conductivity mass of grains side by side is their harmonic mean, 11.6 mₑ. The Fermi level lies 0.219 eV from the edge, inside the gap, where one parabolic band of free electrons would hold 5.16×10¹⁵ per cm³. The density-of-states mass is therefore (1.00×10¹⁷/5.16×10¹⁵)^(2/3) = 7.21 mₑ.

With four different tenths of the k-points left out of the fit, though never the two at the edges, the conductivity mass is 11.81, 11.58, 11.63 and 11.70. Its largest change, 0.20 mₑ, is taken as the error from the sampling. BoltzTraP2's four fits and sums, for both carriers, took 13 s on 4 CPUs (AMD EPYC).

Hotter carriers reach further from the edge, where a band is no longer a parabola and other valleys begin:

| Carriers | T (K) | Lightest | Middle | Heaviest | Conductivity mass | Density-of-states mass |
| --- | --- | --- | --- | --- | --- | --- |
| holes | 300 | over 30 | over 30 | over 30 | over 30 | 20.6 |
| holes | 600 | over 30 | over 30 | over 30 | over 30 | 14.2 |
| holes | 900 | over 30 | over 30 | over 30 | over 30 | 11.0 |
| electrons | 300 | 7.36 | 13.5 | 20.6 | 11.6 | 7.21 |
| electrons | 600 | 16.5 | 29.3 | over 30 | 25.0 | 7.55 |
| electrons | 900 | 24.7 | over 30 | over 30 | over 30 | 7.33 |

### Polarons

A carrier in a polar crystal polarises the ions round it, and drags that cloud along. The coupling comes from the gap between the electronic permittivity ε∞ and the static one ε₀, which were calculated with the infrared response:

```
    3.589     0.000    -0.040
    0.000     3.741     0.000
   -0.040     0.000     3.901
```

```
    9.235     0.000     1.182
    0.000     6.084     0.000
    1.182     0.000     7.879
```

For long waves along x, y and z the longitudinal modes are the zeros of ε(ω), and each contributes a part of 1/ε∞ − 1/ε₀, here divided by three for the mean over the directions. The strongest are:

| Wave along | Energy (meV) | Frequency (THz) | Part of 1/ε∞ − 1/ε₀ |
| --- | --- | --- | --- |
| x | 96.0 | 23.22 | 0.0152 |
| z | 121.8 | 29.45 | 0.0101 |
| z | 91.2 | 22.06 | 0.0100 |
| y | 123.7 | 29.92 | 0.0085 |
| x | 4.3 | 1.05 | 0.0084 |
| x | 119.5 | 28.90 | 0.0060 |
| z | 20.3 | 4.90 | 0.0054 |
| x | 119.9 | 29.00 | 0.0046 |
| x | 18.8 | 4.53 | 0.0040 |
| y | 106.8 | 25.83 | 0.0040 |
| y | 24.0 | 5.80 | 0.0032 |
| y | 16.0 | 3.86 | 0.0026 |
| x | 104.7 | 25.30 | 0.0026 |
| y | 8.8 | 2.13 | 0.0025 |
| x | 40.9 | 9.88 | 0.0023 |
| z | 18.7 | 4.52 | 0.0022 |
| x | 8.7 | 2.11 | 0.0022 |
| z | 14.4 | 3.48 | 0.0022 |
| x | 19.7 | 4.77 | 0.0022 |
| z | 40.9 | 9.88 | 0.0022 |
| x | 14.2 | 3.44 | 0.0021 |
| y | 26.2 | 6.34 | 0.0018 |
| y | 48.0 | 11.60 | 0.0018 |
| z | 23.2 | 5.60 | 0.0017 |
| z | 8.7 | 2.11 | 0.0016 |
| x | 12.1 | 2.92 | 0.0014 |
| z | 15.5 | 3.74 | 0.0014 |
| y | 121.4 | 29.35 | 0.0014 |
| y | 19.8 | 4.78 | 0.0012 |
| y | 18.6 | 4.49 | 0.0011 |

All of them add up to 0.1342. They are replaced by the one phonon that a slow carrier would absorb as often, which is 28.2 meV at 300 K.

The holes have a mass over 30, so they are localised already, and the models of a polaron and a hydrogen-like dopant don't apply to them.

For electrons, with their conductivity mass at 300 K, Fröhlich's coupling is α = (1/ε∞ − 1/ε₀) √(m Ry/ħω) = 0.1342 × √(11.6 × 13.606/0.0282) = 10.05. Feynman's model ties the carrier by a spring to a second particle that stands for the cloud, and chooses its two frequencies v and w, in units of ω, to make the energy least. At 0 K they are 12.60 and 1.21, which binds the polaron by 383 meV. At 300 K the free energy is least for 17.67 and 2.82. The length √(ħ/mω) is 4.8 Å, so the radius is 4.8 × √(3v/(2(v² − w²))) = 1.4 Å. That is under 5 Å, no more than a few bonds, so the continuum fails: its binding isn't to be believed, and its mass and mobility aren't given. Such a carrier is likely to trap itself on one site and move by hopping.

| Carriers | T (K) | Phonon (meV) | α | v | w | Radius (Å) |
| --- | --- | --- | --- | --- | --- | --- |
| electrons | 300 | 28.2 | 10.05 | 17.67 | 2.82 | 1.4 |
| electrons | 600 | 31.1 | 9.57 | 21.07 | 6.51 | 1.3 |
| electrons | 900 | 31.4 | 9.51 | 26.46 | 10.91 | 1.2 |

The model takes one round, parabolic band, with its mass at 300 K in every row, and one phonon, and leaves out the short-range pull of the lattice, which can trap a carrier even where the radius is large.

### The undoped crystal, and its dopants

A band holds carriers as N = 2(m kT/2πħ²)^(3/2) levels at its edge would, with m the density-of-states mass above. Heat then excites nᵢ = √(N_c N_v) exp(−E_g/2kT) of each kind. The gap is 2.156 + 2.267 = 4.423 eV, with the correction from the dielectric-dependent hybrid of r²SCAN, and is kept at its value for atoms at rest. Hybrids differ in how much exact exchange they mix in, and so in the gap. In the calculation of this polymorph's optics, HSE06 widens it by 3.347 − 2.157 = 1.190 eV. That would multiply nᵢ at 300 K by exp((2.267 − 1.190) eV/2kT), which is about 1.1×10⁹, and shows how uncertain nᵢ is.

| T (K) | N_c (per cm³) | N_v (per cm³) | E_g/2kT | nᵢ (per cm³) | Fermi level above the valence top (eV) |
| --- | --- | --- | --- | --- | --- |
| 300 | 4.86×10²⁰ | 2.35×10²¹ | 85.54 | 7.55×10⁻¹⁷ | 2.232 |
| 600 | 1.47×10²¹ | 3.79×10²¹ | 42.77 | 628 | 2.236 |
| 900 | 2.59×10²¹ | 4.75×10²¹ | 28.51 | 1.45×10⁹ | 2.235 |

A singly charged donor that kept the band's shape would hold one of its electrons as a hydrogen atom does. With the mean static permittivity of 7.733, it is bound by 13.606 eV × 11.6/7.733² = 2640 meV, at a radius of 0.529 Å × 7.733/11.6 = 0.35 Å. That is under 5 Å, too small for this picture, so the real level depends on the dopant and is likely to be deep.

### Limits

A mass's error bar is its largest change when a tenth of the k-points is left out of the fit. That covers the sampling alone, and not the functional or the model. Two of the electrons' bands meet within 0.1 eV of the edge. The series rounds such a crossing, which can move the mass by more than its error bar. Spin–orbit coupling is left out of F1-1, though heavy elements make up much of a band edge in the run that relaxed the cell, so that side's mass is uncertain. No Boltzmann mobility is given for holes. The holes' conductivity mass is over 3 electron masses, so they would go only about an atomic spacing between collisions, and band transport doesn't describe them. No Boltzmann mobility is given for electrons. The electrons' conductivity mass is over 3 electron masses, so they would go only about an atomic spacing between collisions, and band transport doesn't describe them. Whether the crystal can be doped is a question for its defects.
